# Thermal conductivity of the lattice: Eu3Nb4CrO16, polymorph S1

The DFT runs are in VASP (r²SCAN+rVV10).

The nominal charges in Eu3Nb4CrO16 are Eu +3, Nb +5, Cr +3 and O -2.

The phonons here are calculated in the learned interatomic potential that was used for the structure search.

Phonons carry heat in two ways. Each mode travels as a particle until it is scattered, which gives κ = Σ c·v·v·τ/V from its heat capacity c, group velocity v and lifetime τ. Where branches lie closer together than their widths, heat also passes between them like a wave. That second part, the coherence, comes from the terms of the Green–Kubo formula that join two different branches at one wave vector, each weighted by a Lorentzian of their difference in frequency with the sum of their widths. It is negligible in simple crystals, but its share grows with temperature, and it can dominate in large or soft cells. Both need the modes' widths, and so the cubic part of the energy.

## Polymorph S1

The structure (48 atoms in the primitive cell) is at rest in the potential, and its harmonic constants come from a supercell of 3408 atoms.

### How anharmonic it is

Six supercells were drawn at each temperature from the harmonic phonons' own distribution of displacements, with zero-point motion and without modes under 0.3 THz. The measure is the rms of the force that the harmonic constants miss, over the rms of the whole force. The test's supercell is smaller than the phonons', and has harmonic constants of its own. Perturbation theory is taken here to be rough where that passes 0.4.

| T (K) | All atoms | O | Cr | Nb | Eu |
| --- | --- | --- | --- | --- | --- |
| 100 | 0.157 | 0.147 | 0.179 | 0.172 | 0.168 |
| 300 | 0.197 | 0.187 | 0.236 | 0.204 | 0.211 |
| 600 | 0.260 | 0.252 | 0.273 | 0.262 | 0.285 |

### Third-order force constants

Each atom of the primitive cell was moved by ±0.03 Å along each axis, together with each atom within 4.79 Å of it, in a supercell of 288 atoms. That took 67,392 supercells. From the force F on a third atom, Φ = −[F(+,+) − F(+,−) − F(−,+) + F(−,−)]/(4h²), where h is the step. The constants were kept for the 34,980 ordered sets of three atoms, the first in the primitive cell, that all lie within that range of one another. They should not depend on the order of the three, and averaging over the orders changed them by 0.33%. They should also sum to zero over any one atom, since moving the whole crystal costs nothing. The cut-off breaks that rule slightly, and restoring it changed them by 2.26%.

### Widths

A mode decays into two others, or merges with one, at a rate given by the golden rule, and its width is that rate over 2π. The sum runs over a mesh of 147 wave vectors, of which 44 are distinct, with tetrahedra for the conservation of energy. Natural isotopes add a width that doesn't depend on temperature. Widths here are full widths in THz, and a lifetime is τ = 1/(2π × width). These are the optical modes at Γ. The rule fails for a mode that is wider than its frequency, and overstates the isotopes' width in a flat branch. No separate long-range electric term is added to the phonons, so the splitting of longitudinal from transverse optical modes is missing at Γ and rough near it.

| Mode | THz | Width at 100 K | 300 K | 600 K | From isotopes | Lifetime at 300 K (ps) |
| --- | --- | --- | --- | --- | --- | --- |
| 4 | 1.66 | 0.0028 | 0.0165 | 0.0368 | 0.0000 | 9.64 |
| 5 | 1.68 | 0.0042 | 0.0213 | 0.0458 | 0.0000 | 7.48 |
| 6 | 1.72 | 0.0024 | 0.0157 | 0.0353 | 0.0000 | 10.1 |
| 7 | 1.75 | 0.0016 | 0.0107 | 0.0242 | 0.0000 | 14.9 |
| 8 | 2.94 | 0.0073 | 0.0437 | 0.0970 | 0.0001 | 3.63 |
| 9 | 2.98 | 0.0060 | 0.0367 | 0.0814 | 0.0001 | 4.33 |
| 10 | 3.18 | 0.0024 | 0.0143 | 0.0319 | 0.0003 | 10.9 |
| 11 | 3.45 | 0.0028 | 0.0156 | 0.0344 | 0.0001 | 10.1 |
| 12 | 3.48 | 0.0085 | 0.0443 | 0.0961 | 0.0001 | 3.59 |
| 13 | 3.62 | 0.0075 | 0.0412 | 0.0899 | 0.0007 | 3.80 |
| 14 | 3.67 | 0.0062 | 0.0355 | 0.0780 | 0.0004 | 4.44 |
| 15 | 3.70 | 0.0087 | 0.0474 | 0.1036 | 0.0001 | 3.35 |
| 16 | 3.93 | 0.0130 | 0.0706 | 0.1531 | 0.0004 | 2.24 |
| 17 | 3.94 | 0.0141 | 0.0768 | 0.1653 | 0.0002 | 2.07 |
| 18 | 4.09 | 0.0108 | 0.0603 | 0.1319 | 0.0002 | 2.63 |
| 19 | 4.13 | 0.0068 | 0.0400 | 0.0892 | 0.0003 | 3.95 |
| 20 | 4.37 | 0.0150 | 0.0837 | 0.1819 | 0.0002 | 1.90 |
| 21 | 4.44 | 0.0101 | 0.0598 | 0.1343 | 0.0001 | 2.66 |
| 22 | 4.48 | 0.0076 | 0.0492 | 0.1134 | 0.0001 | 3.23 |
| 23 | 4.65 | 0.0061 | 0.0387 | 0.0879 | 0.0002 | 4.09 |
| 24 | 4.74 | 0.0082 | 0.0503 | 0.1133 | 0.0001 | 3.16 |
| 25 | 4.91 | 0.0137 | 0.0863 | 0.1960 | 0.0001 | 1.84 |
| 26 | 4.95 | 0.0068 | 0.0400 | 0.0893 | 0.0002 | 3.96 |
| 27 | 4.97 | 0.0108 | 0.0613 | 0.1358 | 0.0002 | 2.59 |
| 28 | 5.14 | 0.0064 | 0.0432 | 0.1018 | 0.0001 | 3.68 |
| 29 | 5.35 | 0.0162 | 0.0985 | 0.2249 | 0.0000 | 1.62 |
| 30 | 5.36 | 0.0187 | 0.0961 | 0.2090 | 0.0002 | 1.65 |
| 31 | 5.40 | 0.0192 | 0.1142 | 0.2593 | 0.0000 | 1.39 |
| 32 | 5.73 | 0.0249 | 0.1290 | 0.2818 | 0.0001 | 1.23 |
| 33 | 5.77 | 0.0221 | 0.1175 | 0.2581 | 0.0001 | 1.35 |
| 34 | 5.80 | 0.0109 | 0.0620 | 0.1415 | 0.0001 | 2.56 |
| 35 | 5.95 | 0.0229 | 0.0984 | 0.2097 | 0.0001 | 1.62 |
| 36 | 5.98 | 0.0180 | 0.0933 | 0.2070 | 0.0002 | 1.70 |
| 37 | 6.09 | 0.0215 | 0.1003 | 0.2200 | 0.0002 | 1.58 |
| 38 | 6.13 | 0.0117 | 0.0636 | 0.1415 | 0.0003 | 2.49 |
| 39 | 6.19 | 0.0188 | 0.0937 | 0.2056 | 0.0003 | 1.69 |
| 40 | 6.19 | 0.0243 | 0.1142 | 0.2488 | 0.0002 | 1.39 |
| 41 | 6.28 | 0.0283 | 0.1167 | 0.2484 | 0.0003 | 1.36 |
| 42 | 6.30 | 0.0300 | 0.1385 | 0.3015 | 0.0003 | 1.15 |
| 43 | 6.45 | 0.0281 | 0.1250 | 0.2686 | 0.0002 | 1.27 |
| 44 | 6.57 | 0.0188 | 0.0924 | 0.2036 | 0.0002 | 1.72 |
| 45 | 6.95 | 0.0316 | 0.1241 | 0.2650 | 0.0001 | 1.28 |
| 46 | 7.25 | 0.0140 | 0.0710 | 0.1594 | 0.0006 | 2.22 |
| 47 | 7.44 | 0.0561 | 0.1910 | 0.3989 | 0.0005 | 0.831 |
| 48 | 7.53 | 0.0738 | 0.2379 | 0.4937 | 0.0005 | 0.668 |
| 49 | 7.64 | 0.0384 | 0.1337 | 0.2814 | 0.0005 | 1.19 |
| 50 | 7.69 | 0.0341 | 0.1247 | 0.2662 | 0.0007 | 1.27 |
| 51 | 7.96 | 0.0290 | 0.1188 | 0.2577 | 0.0004 | 1.34 |
| 52 | 7.99 | 0.0327 | 0.1413 | 0.3053 | 0.0005 | 1.12 |
| 53 | 8.04 | 0.0232 | 0.1054 | 0.2360 | 0.0007 | 1.50 |
| 54 | 8.14 | 0.0161 | 0.0733 | 0.1635 | 0.0018 | 2.12 |
| 55 | 8.29 | 0.0148 | 0.0753 | 0.1706 | 0.0005 | 2.10 |
| 56 | 8.31 | 0.0327 | 0.1262 | 0.2719 | 0.0003 | 1.26 |
| 57 | 8.32 | 0.0281 | 0.1118 | 0.2421 | 0.0003 | 1.42 |
| 58 | 8.35 | 0.0353 | 0.1455 | 0.3188 | 0.0005 | 1.09 |
| 59 | 8.40 | 0.0362 | 0.1270 | 0.2700 | 0.0010 | 1.24 |
| 60 | 8.47 | 0.0537 | 0.1637 | 0.3382 | 0.0005 | 0.969 |
| 61 | 8.50 | 0.0228 | 0.1005 | 0.2235 | 0.0006 | 1.57 |
| 62 | 8.60 | 0.0222 | 0.1044 | 0.2339 | 0.0009 | 1.51 |
| 63 | 8.62 | 0.0432 | 0.1506 | 0.3184 | 0.0004 | 1.05 |
| 64 | 8.63 | 0.0427 | 0.1423 | 0.2998 | 0.0003 | 1.12 |
| 65 | 8.79 | 0.0278 | 0.1027 | 0.2198 | 0.0003 | 1.54 |
| 66 | 8.89 | 0.0336 | 0.1247 | 0.2675 | 0.0005 | 1.27 |
| 67 | 8.99 | 0.0280 | 0.1136 | 0.2507 | 0.0007 | 1.39 |
| 68 | 9.28 | 0.0557 | 0.1988 | 0.4215 | 0.0002 | 0.800 |
| 69 | 9.47 | 0.0554 | 0.1778 | 0.3710 | 0.0002 | 0.894 |
| 70 | 9.61 | 0.0423 | 0.1474 | 0.3190 | 0.0010 | 1.07 |
| 71 | 9.69 | 0.0543 | 0.1905 | 0.4068 | 0.0005 | 0.833 |
| 72 | 9.73 | 0.0575 | 0.1781 | 0.3738 | 0.0013 | 0.887 |
| 73 | 9.92 | 0.0261 | 0.0926 | 0.2002 | 0.0009 | 1.70 |
| 74 | 10.21 | 0.0358 | 0.1501 | 0.3334 | 0.0005 | 1.06 |
| 75 | 10.30 | 0.1032 | 0.2733 | 0.5556 | 0.0009 | 0.580 |
| 76 | 10.54 | 0.1067 | 0.3045 | 0.6308 | 0.0017 | 0.520 |
| 77 | 10.57 | 0.0435 | 0.1716 | 0.3822 | 0.0015 | 0.919 |
| 78 | 10.85 | 0.0565 | 0.1818 | 0.3801 | 0.0005 | 0.873 |
| 79 | 10.87 | 0.0396 | 0.1404 | 0.3034 | 0.0004 | 1.13 |
| 80 | 11.07 | 0.0805 | 0.2368 | 0.4962 | 0.0012 | 0.669 |
| 81 | 11.23 | 0.0510 | 0.1666 | 0.3599 | 0.0045 | 0.930 |
| 82 | 11.23 | 0.0513 | 0.1674 | 0.3618 | 0.0039 | 0.929 |
| 83 | 11.88 | 0.0612 | 0.1756 | 0.3660 | 0.0014 | 0.900 |
| 84 | 11.92 | 0.1064 | 0.2741 | 0.5599 | 0.0007 | 0.579 |
| 85 | 11.98 | 0.1271 | 0.3083 | 0.6184 | 0.0006 | 0.515 |
| 86 | 12.13 | 0.0896 | 0.2274 | 0.4609 | 0.0006 | 0.698 |
| 87 | 12.17 | 0.0941 | 0.2350 | 0.4750 | 0.0007 | 0.675 |
| 88 | 12.27 | 0.0447 | 0.1475 | 0.3232 | 0.0046 | 1.05 |
| 89 | 12.41 | 0.0728 | 0.2093 | 0.4392 | 0.0011 | 0.757 |
| 90 | 12.45 | 0.0781 | 0.2074 | 0.4286 | 0.0011 | 0.763 |
| 91 | 12.62 | 0.0651 | 0.1890 | 0.4024 | 0.0008 | 0.838 |
| 92 | 12.63 | 0.1035 | 0.2630 | 0.5379 | 0.0008 | 0.603 |
| 93 | 12.69 | 0.0643 | 0.1784 | 0.3724 | 0.0005 | 0.890 |
| 94 | 12.72 | 0.0759 | 0.2058 | 0.4277 | 0.0011 | 0.769 |
| 95 | 12.78 | 0.0430 | 0.1383 | 0.3008 | 0.0021 | 1.13 |
| 96 | 12.93 | 0.0618 | 0.1986 | 0.4374 | 0.0017 | 0.795 |
| 97 | 13.12 | 0.0588 | 0.1763 | 0.3783 | 0.0021 | 0.892 |
| 98 | 13.87 | 0.0871 | 0.2209 | 0.4479 | 0.0034 | 0.709 |
| 99 | 13.88 | 0.1034 | 0.2549 | 0.5208 | 0.0012 | 0.621 |
| 100 | 14.03 | 0.0709 | 0.1646 | 0.3270 | 0.0016 | 0.958 |
| 101 | 14.06 | 0.0742 | 0.1863 | 0.3782 | 0.0022 | 0.844 |
| 102 | 14.32 | 0.0820 | 0.2110 | 0.4298 | 0.0027 | 0.745 |
| 103 | 14.65 | 0.1461 | 0.3259 | 0.6460 | 0.0012 | 0.487 |
| 104 | 14.74 | 0.1395 | 0.3112 | 0.6161 | 0.0030 | 0.506 |
| 105 | 14.84 | 0.0935 | 0.2282 | 0.4621 | 0.0060 | 0.679 |
| 106 | 14.84 | 0.1041 | 0.2415 | 0.4806 | 0.0023 | 0.653 |
| 107 | 15.05 | 0.1077 | 0.2664 | 0.5370 | 0.0020 | 0.593 |
| 108 | 15.11 | 0.0916 | 0.2129 | 0.4248 | 0.0045 | 0.732 |
| 109 | 15.35 | 0.1281 | 0.3008 | 0.5987 | 0.0073 | 0.517 |
| 110 | 15.42 | 0.1214 | 0.2672 | 0.5253 | 0.0016 | 0.592 |
| 111 | 15.61 | 0.1374 | 0.3004 | 0.5899 | 0.0008 | 0.528 |
| 112 | 15.62 | 0.1368 | 0.3130 | 0.6199 | 0.0011 | 0.507 |
| 113 | 15.96 | 0.1454 | 0.2921 | 0.5589 | 0.0008 | 0.543 |
| 114 | 16.21 | 0.1488 | 0.3334 | 0.6560 | 0.0008 | 0.476 |
| 115 | 16.81 | 0.1419 | 0.2942 | 0.5670 | 0.0007 | 0.540 |
| 116 | 17.39 | 0.1448 | 0.2967 | 0.5678 | 0.0012 | 0.534 |
| 117 | 17.41 | 0.1347 | 0.2843 | 0.5497 | 0.0008 | 0.558 |
| 118 | 17.76 | 0.1547 | 0.3159 | 0.6062 | 0.0009 | 0.502 |
| 119 | 17.97 | 0.1800 | 0.3356 | 0.6290 | 0.0015 | 0.472 |
| 120 | 18.13 | 0.1490 | 0.2889 | 0.5468 | 0.0020 | 0.547 |
| 121 | 18.36 | 0.1919 | 0.3668 | 0.6920 | 0.0018 | 0.432 |
| 122 | 18.64 | 0.1948 | 0.3756 | 0.7131 | 0.0056 | 0.418 |
| 123 | 18.78 | 0.1929 | 0.3595 | 0.6697 | 0.0032 | 0.439 |
| 124 | 19.03 | 0.2459 | 0.4160 | 0.7566 | 0.0049 | 0.378 |
| 125 | 19.03 | 0.1738 | 0.3137 | 0.5824 | 0.0051 | 0.499 |
| 126 | 19.29 | 0.1947 | 0.3451 | 0.6332 | 0.0055 | 0.454 |
| 127 | 19.29 | 0.1815 | 0.3341 | 0.6232 | 0.0044 | 0.470 |
| 128 | 19.43 | 0.1848 | 0.3119 | 0.5661 | 0.0060 | 0.501 |
| 129 | 19.55 | 0.1621 | 0.3079 | 0.5808 | 0.0013 | 0.515 |
| 130 | 19.58 | 0.1607 | 0.3011 | 0.5644 | 0.0009 | 0.527 |
| 131 | 19.65 | 0.1511 | 0.2939 | 0.5581 | 0.0012 | 0.539 |
| 132 | 19.95 | 0.1551 | 0.3250 | 0.6282 | 0.0012 | 0.488 |
| 133 | 20.05 | 0.2296 | 0.3953 | 0.7177 | 0.0014 | 0.401 |
| 134 | 23.32 | 0.3327 | 0.5019 | 0.8687 | 0.0016 | 0.316 |
| 135 | 23.54 | 0.3188 | 0.4752 | 0.8194 | 0.0017 | 0.334 |
| 136 | 23.70 | 0.3220 | 0.4732 | 0.8123 | 0.0034 | 0.334 |
| 137 | 23.90 | 0.3407 | 0.4973 | 0.8513 | 0.0075 | 0.315 |
| 138 | 23.95 | 0.2244 | 0.3317 | 0.5698 | 0.0123 | 0.463 |
| 139 | 24.07 | 0.2253 | 0.3425 | 0.5924 | 0.0110 | 0.450 |
| 140 | 24.18 | 0.3873 | 0.5600 | 0.9548 | 0.0052 | 0.282 |
| 141 | 24.32 | 0.5775 | 0.8150 | 1.3794 | 0.0083 | 0.193 |
| 142 | 24.86 | 0.2229 | 0.3256 | 0.5554 | 0.0040 | 0.483 |
| 143 | 25.26 | 0.2444 | 0.3427 | 0.5765 | 0.0000 | 0.464 |
| 144 | 25.31 | 0.2723 | 0.3837 | 0.6464 | 0.0000 | 0.415 |

Over the whole mesh at 300 K, with the branches numbered by frequency and the means weighted by heat capacity:

| Branch | Mean THz | Heat capacity (kJ/(m³ K)) | Mean speed (km/s) | Mean width (THz) | Particle conductivity (mW/(m K)) |
| --- | --- | --- | --- | --- | --- |
| 1 | 2.12 | 23.5 | 2.191 | 0.0191 | 843.4 |
| 2 | 2.23 | 23.5 | 2.163 | 0.0206 | 708.4 |
| 3 | 2.39 | 23.5 | 1.977 | 0.0183 | 568.2 |
| 4 | 2.49 | 23.6 | 1.842 | 0.0204 | 686.0 |
| 5 | 2.66 | 23.6 | 1.533 | 0.0231 | 311.0 |
| 6 | 2.80 | 23.5 | 1.476 | 0.0247 | 183.6 |
| 7 | 2.96 | 23.5 | 1.382 | 0.0242 | 239.4 |
| 8 | 3.13 | 23.4 | 1.142 | 0.0279 | 205.9 |
| 9 | 3.24 | 23.4 | 0.921 | 0.0313 | 47.6 |
| 10 | 3.34 | 23.4 | 1.101 | 0.0299 | 105.6 |
| 11 | 3.46 | 23.3 | 0.867 | 0.0325 | 34.4 |
| 12 | 3.56 | 23.3 | 0.700 | 0.0336 | 25.4 |
| 13 | 3.64 | 23.3 | 0.601 | 0.0346 | 18.0 |
| 14 | 3.72 | 23.2 | 0.462 | 0.0384 | 8.6 |
| 15 | 3.80 | 23.2 | 0.569 | 0.0408 | 15.2 |
| 16 | 3.88 | 23.2 | 0.753 | 0.0454 | 20.0 |
| 17 | 3.97 | 23.1 | 0.588 | 0.0453 | 13.3 |
| 18 | 4.06 | 23.1 | 0.722 | 0.0426 | 20.9 |
| 19 | 4.16 | 23.1 | 0.887 | 0.0434 | 29.4 |
| 20 | 4.29 | 23.0 | 0.857 | 0.0469 | 36.9 |
| 21 | 4.38 | 23.0 | 0.868 | 0.0485 | 23.5 |
| 22 | 4.51 | 22.9 | 0.722 | 0.0500 | 15.7 |
| 23 | 4.61 | 22.9 | 0.782 | 0.0512 | 17.8 |
| 24 | 4.72 | 22.8 | 0.733 | 0.0546 | 15.6 |
| 25 | 4.87 | 22.7 | 0.674 | 0.0514 | 13.5 |
| 26 | 5.00 | 22.7 | 0.739 | 0.0558 | 14.6 |
| 27 | 5.16 | 22.6 | 0.832 | 0.0555 | 22.3 |
| 28 | 5.27 | 22.6 | 0.867 | 0.0594 | 18.1 |
| 29 | 5.42 | 22.5 | 0.941 | 0.0629 | 21.3 |
| 30 | 5.54 | 22.4 | 0.775 | 0.0714 | 13.6 |
| 31 | 5.64 | 22.4 | 0.813 | 0.0724 | 14.5 |
| 32 | 5.74 | 22.3 | 0.824 | 0.0792 | 13.2 |
| 33 | 5.85 | 22.2 | 0.701 | 0.0917 | 9.0 |
| 34 | 5.96 | 22.2 | 0.649 | 0.0920 | 8.3 |
| 35 | 6.04 | 22.1 | 0.732 | 0.0930 | 8.6 |
| 36 | 6.12 | 22.1 | 0.585 | 0.0849 | 6.4 |
| 37 | 6.21 | 22.0 | 0.679 | 0.0847 | 7.9 |
| 38 | 6.32 | 22.0 | 0.651 | 0.0841 | 7.5 |
| 39 | 6.38 | 21.9 | 0.676 | 0.0868 | 7.8 |
| 40 | 6.44 | 21.9 | 0.660 | 0.0913 | 7.3 |
| 41 | 6.50 | 21.9 | 0.759 | 0.0916 | 8.9 |
| 42 | 6.65 | 21.8 | 0.836 | 0.0831 | 14.3 |
| 43 | 6.89 | 21.6 | 0.953 | 0.0756 | 16.7 |
| 44 | 7.06 | 21.5 | 0.738 | 0.0756 | 10.9 |
| 45 | 7.25 | 21.4 | 0.717 | 0.1011 | 8.5 |
| 46 | 7.37 | 21.3 | 0.733 | 0.0959 | 8.6 |
| 47 | 7.50 | 21.2 | 0.522 | 0.1087 | 4.1 |
| 48 | 7.59 | 21.2 | 0.646 | 0.1133 | 7.4 |
| 49 | 7.67 | 21.1 | 0.453 | 0.1280 | 2.5 |
| 50 | 7.74 | 21.1 | 0.473 | 0.1171 | 3.5 |
| 51 | 7.82 | 21.0 | 0.462 | 0.1242 | 2.7 |
| 52 | 7.89 | 21.0 | 0.445 | 0.1102 | 3.0 |
| 53 | 8.03 | 20.9 | 0.668 | 0.1111 | 5.5 |
| 54 | 8.12 | 20.8 | 0.612 | 0.1117 | 4.6 |
| 55 | 8.24 | 20.7 | 0.674 | 0.1225 | 4.9 |
| 56 | 8.34 | 20.7 | 0.775 | 0.1336 | 6.9 |
| 57 | 8.42 | 20.6 | 0.643 | 0.1467 | 4.3 |
| 58 | 8.50 | 20.6 | 0.588 | 0.1497 | 3.2 |
| 59 | 8.59 | 20.5 | 0.803 | 0.1579 | 6.0 |
| 60 | 8.75 | 20.4 | 0.777 | 0.1429 | 5.4 |
| 61 | 8.84 | 20.3 | 0.621 | 0.1384 | 4.4 |
| 62 | 8.91 | 20.3 | 0.740 | 0.1590 | 5.1 |
| 63 | 8.98 | 20.2 | 0.764 | 0.1632 | 4.4 |
| 64 | 9.06 | 20.1 | 0.822 | 0.1623 | 5.7 |
| 65 | 9.16 | 20.1 | 0.809 | 0.1551 | 5.3 |
| 66 | 9.30 | 20.0 | 0.715 | 0.1628 | 4.4 |
| 67 | 9.38 | 19.9 | 0.811 | 0.1813 | 4.4 |
| 68 | 9.47 | 19.8 | 0.797 | 0.1859 | 4.6 |
| 69 | 9.57 | 19.7 | 0.866 | 0.1733 | 6.6 |
| 70 | 9.69 | 19.6 | 0.704 | 0.1704 | 3.9 |
| 71 | 9.83 | 19.5 | 0.742 | 0.1675 | 5.7 |
| 72 | 10.00 | 19.4 | 0.704 | 0.1822 | 3.9 |
| 73 | 10.12 | 19.3 | 0.812 | 0.1707 | 5.8 |
| 74 | 10.26 | 19.2 | 0.759 | 0.1823 | 4.8 |
| 75 | 10.37 | 19.1 | 0.701 | 0.1792 | 4.3 |
| 76 | 10.52 | 19.0 | 0.654 | 0.1782 | 3.3 |
| 77 | 10.62 | 18.9 | 0.624 | 0.1888 | 3.5 |
| 78 | 10.76 | 18.8 | 0.742 | 0.1719 | 3.8 |
| 79 | 10.90 | 18.7 | 0.649 | 0.1796 | 2.9 |
| 80 | 11.05 | 18.6 | 0.629 | 0.1883 | 2.4 |
| 81 | 11.22 | 18.4 | 0.690 | 0.1837 | 3.2 |
| 82 | 11.38 | 18.3 | 0.697 | 0.1995 | 2.8 |
| 83 | 11.50 | 18.2 | 0.672 | 0.2013 | 2.9 |
| 84 | 11.66 | 18.0 | 0.804 | 0.1877 | 4.2 |
| 85 | 11.80 | 17.9 | 0.896 | 0.1859 | 4.6 |
| 86 | 11.91 | 17.8 | 0.980 | 0.2027 | 5.6 |
| 87 | 12.08 | 17.7 | 0.821 | 0.1965 | 4.0 |
| 88 | 12.24 | 17.5 | 0.762 | 0.1991 | 3.2 |
| 89 | 12.39 | 17.4 | 0.995 | 0.2106 | 5.4 |
| 90 | 12.51 | 17.3 | 0.921 | 0.2111 | 4.6 |
| 91 | 12.66 | 17.2 | 0.868 | 0.2035 | 4.1 |
| 92 | 12.80 | 17.1 | 0.836 | 0.2013 | 3.9 |
| 93 | 12.96 | 16.9 | 0.502 | 0.1834 | 1.5 |
| 94 | 13.05 | 16.8 | 0.610 | 0.1809 | 2.3 |
| 95 | 13.15 | 16.8 | 0.769 | 0.1943 | 3.3 |
| 96 | 13.28 | 16.6 | 0.742 | 0.2031 | 3.3 |
| 97 | 13.50 | 16.4 | 0.795 | 0.2169 | 4.0 |
| 98 | 13.66 | 16.3 | 0.787 | 0.2114 | 3.5 |
| 99 | 13.78 | 16.2 | 0.584 | 0.2183 | 1.8 |
| 100 | 13.88 | 16.1 | 0.748 | 0.2158 | 2.7 |
| 101 | 14.06 | 16.0 | 0.691 | 0.2165 | 2.3 |
| 102 | 14.17 | 15.9 | 0.644 | 0.2225 | 1.9 |
| 103 | 14.34 | 15.7 | 0.831 | 0.2457 | 3.0 |
| 104 | 14.54 | 15.5 | 0.816 | 0.2647 | 2.7 |
| 105 | 14.80 | 15.3 | 0.584 | 0.2813 | 1.3 |
| 106 | 14.91 | 15.2 | 0.419 | 0.2664 | 0.8 |
| 107 | 14.98 | 15.1 | 0.524 | 0.2639 | 1.1 |
| 108 | 15.08 | 15.0 | 0.523 | 0.2619 | 1.0 |
| 109 | 15.19 | 15.0 | 0.580 | 0.2663 | 1.2 |
| 110 | 15.29 | 14.9 | 0.581 | 0.2819 | 1.1 |
| 111 | 15.44 | 14.7 | 0.470 | 0.3128 | 0.7 |
| 112 | 15.57 | 14.6 | 0.641 | 0.2802 | 1.9 |
| 113 | 16.06 | 14.2 | 0.905 | 0.3005 | 2.3 |
| 114 | 16.53 | 13.8 | 1.255 | 0.3048 | 4.7 |
| 115 | 16.97 | 13.4 | 1.117 | 0.3095 | 5.3 |
| 116 | 17.24 | 13.2 | 1.166 | 0.3136 | 3.9 |
| 117 | 17.64 | 12.8 | 1.310 | 0.3196 | 4.4 |
| 118 | 17.98 | 12.5 | 1.563 | 0.3298 | 5.8 |
| 119 | 18.26 | 12.3 | 1.232 | 0.3345 | 3.8 |
| 120 | 18.42 | 12.1 | 1.296 | 0.3305 | 4.1 |
| 121 | 18.64 | 12.0 | 0.760 | 0.3367 | 1.4 |
| 122 | 18.76 | 11.9 | 0.927 | 0.3382 | 2.1 |
| 123 | 18.95 | 11.7 | 0.813 | 0.3365 | 2.4 |
| 124 | 19.06 | 11.6 | 0.536 | 0.3336 | 0.7 |
| 125 | 19.17 | 11.5 | 0.519 | 0.3333 | 0.8 |
| 126 | 19.24 | 11.5 | 0.561 | 0.3352 | 0.8 |
| 127 | 19.35 | 11.4 | 0.584 | 0.3326 | 0.9 |
| 128 | 19.44 | 11.3 | 0.536 | 0.3204 | 0.7 |
| 129 | 19.90 | 10.9 | 1.604 | 0.3593 | 5.2 |
| 130 | 20.27 | 10.6 | 1.841 | 0.3672 | 6.0 |
| 131 | 20.54 | 10.4 | 1.824 | 0.3754 | 5.6 |
| 132 | 20.85 | 10.2 | 1.839 | 0.4133 | 5.7 |
| 133 | 21.34 | 9.8 | 3.421 | 0.4489 | 35.8 |
| 134 | 22.05 | 9.3 | 2.837 | 0.4512 | 12.3 |
| 135 | 22.59 | 8.9 | 2.403 | 0.4374 | 7.3 |
| 136 | 23.17 | 8.5 | 1.903 | 0.4848 | 5.1 |
| 137 | 23.75 | 8.1 | 1.087 | 0.5013 | 1.3 |
| 138 | 23.95 | 8.0 | 0.935 | 0.4474 | 1.1 |
| 139 | 24.08 | 7.9 | 0.653 | 0.4203 | 0.5 |
| 140 | 24.17 | 7.8 | 0.786 | 0.4425 | 0.8 |
| 141 | 24.29 | 7.7 | 0.771 | 0.4463 | 0.7 |
| 142 | 24.39 | 7.7 | 0.742 | 0.4421 | 0.7 |
| 143 | 24.53 | 7.6 | 0.850 | 0.4287 | 1.1 |
| 144 | 24.64 | 7.5 | 0.921 | 0.4237 | 1.1 |

The heat capacity comes to 2.59 MJ/(m³ K), and the last column to 4.83 W/(m K). The mean mode moves at 0.86 km/s and has a width of 0.16 THz, against a mean spacing between branches of 25.25/144 = 0.18 THz. Weighted by the particle conductivity, the median speed is 3.02 km/s, the median lifetime 12 ps and the median mean free path 38 nm.

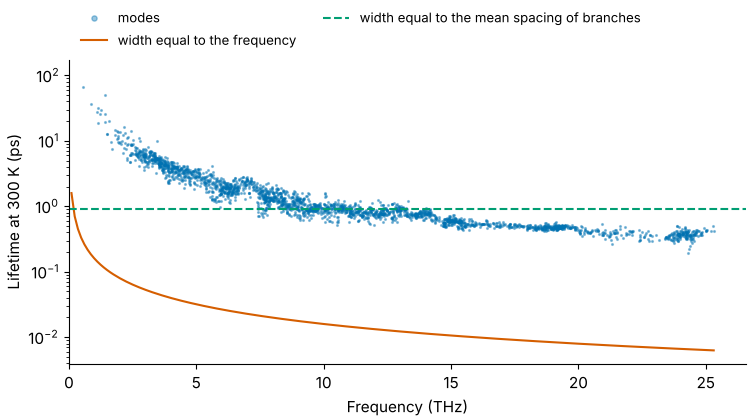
The lifetimes at 300 K of 2,500 modes of S1, picked at random from the mesh's distinct wave vectors. Modes below the dashed line overlap their neighbours, as do some above it where branches crowd. Below the solid line a mode would hardly oscillate, and none of those drawn lies there.

### The conductivity

Conductivities are in W/(m K). x, y and z are the Cartesian axes in which the conventional cell's unit vectors are a = (1.000, 0.000, 0.000), b = (0.000, 1.000, 0.000), c = (−0.082, 0.000, 0.997).

| T (K) | xx | yy | zz | yz | xz | xy | Mean as particles | Mean between branches | Mean in total | Width ÷ frequency, capped at 100%, mean by heat capacity |
| --- | --- | --- | --- | --- | --- | --- | --- | --- | --- | --- |
| 50 | 111.948 | 81.080 | 108.659 | 0.000 | 0.865 | 0.000 | 100.531 | 0.032 | 100.562 | 0.0% |
| 100 | 24.137 | 19.106 | 26.200 | 0.000 | 0.116 | 0.000 | 22.996 | 0.151 | 23.148 | 0.3% |
| 150 | 12.211 | 10.128 | 13.888 | 0.000 | 0.034 | 0.000 | 11.775 | 0.301 | 12.076 | 0.6% |
| 200 | 8.298 | 7.023 | 9.641 | 0.000 | 0.028 | 0.000 | 7.883 | 0.438 | 8.321 | 0.9% |
| 300 | 5.417 | 4.611 | 6.355 | 0.000 | 0.049 | 0.000 | 4.833 | 0.628 | 5.461 | 1.5% |
| 400 | 4.248 | 3.597 | 4.965 | 0.000 | 0.064 | 0.000 | 3.533 | 0.737 | 4.270 | 2.0% |
| 500 | 3.596 | 3.031 | 4.177 | 0.000 | 0.070 | 0.000 | 2.799 | 0.803 | 3.601 | 2.6% |
| 600 | 3.171 | 2.667 | 3.663 | 0.000 | 0.072 | 0.000 | 2.321 | 0.845 | 3.167 | 3.1% |
| 750 | 2.749 | 2.310 | 3.152 | 0.000 | 0.072 | 0.000 | 1.851 | 0.886 | 2.737 | 3.9% |
| 900 | 2.468 | 2.076 | 2.812 | 0.000 | 0.070 | 0.000 | 1.540 | 0.911 | 2.452 | 4.7% |

At 300 K the principal values are 4.61, 5.41 and 6.36, and the terms between branches give 11% of the mean. From 300 to 600 K the mean goes as T to the power −0.79, where particles with a classical heat capacity would give −1. The value at 50 K hangs on few modes, and is the least sure.

With the heat capacity C, the mean conductivity gives the diffusivity κ/C, which sets how fast a change of temperature spreads, and the effusivity √(κC), which sets how much heat a surface takes up.

| T (K) | κ (W/(m K)) | C (MJ/(m³ K)) | Diffusivity (mm²/s) | Effusivity (W √s/(m² K)) |
| --- | --- | --- | --- | --- |
| 100 | 23.1 | 0.992 | 23.3 | 4790 |
| 300 | 5.46 | 2.59 | 2.11 | 3760 |
| 600 | 3.17 | 3.17 | 0.998 | 3170 |

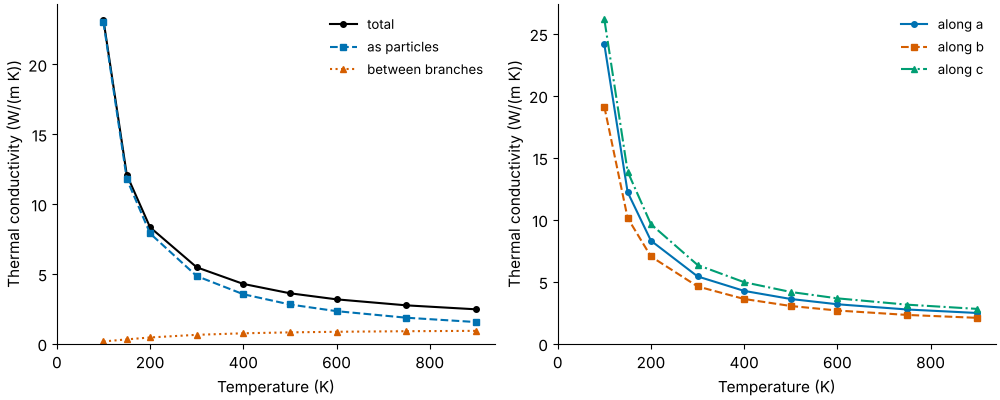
The lattice's thermal conductivity of S1, from the first run (on a mesh, with Lorentzian lines), as the mean over directions with its two parts (left), and in total along the conventional cell's axes (right).

### Which phonons carry it

| Frequency (THz) | Particle conductivity at 300 K (mW/(m K)) |
| --- | --- |
| 0.00 to 1.27 | 1258.7 |
| 1.27 to 2.53 | 1924.6 |
| 2.53 to 3.80 | 808.4 |
| 3.80 to 5.06 | 231.0 |
| 5.06 to 6.33 | 148.7 |
| 6.33 to 7.59 | 93.5 |
| 7.59 to 8.86 | 61.0 |
| 8.86 to 10.13 | 55.3 |
| 10.13 to 11.39 | 33.1 |
| 11.39 to 12.66 | 35.4 |
| 12.66 to 13.92 | 29.2 |
| 13.92 to 15.19 | 16.0 |
| 15.19 to 16.45 | 8.3 |
| 16.45 to 17.72 | 16.3 |
| 17.72 to 18.99 | 19.6 |
| 18.99 to 20.25 | 11.4 |
| 20.25 to 21.52 | 45.5 |
| 21.52 to 22.78 | 20.6 |
| 22.78 to 24.05 | 12.3 |
| 24.05 to 25.31 | 4.6 |

| Mean free path up to (nm) | Share of the particle conductivity |
| --- | --- |
| 0.48 | 0.7% |
| 0.96 | 3.7% |
| 1.9 | 8.4% |
| 3.9 | 14.5% |
| 7.7 | 21.0% |
| 15 | 30.5% |
| 31 | 44.7% |
| 62 | 59.5% |
| 124 | 74.1% |
| 247 | 91.2% |

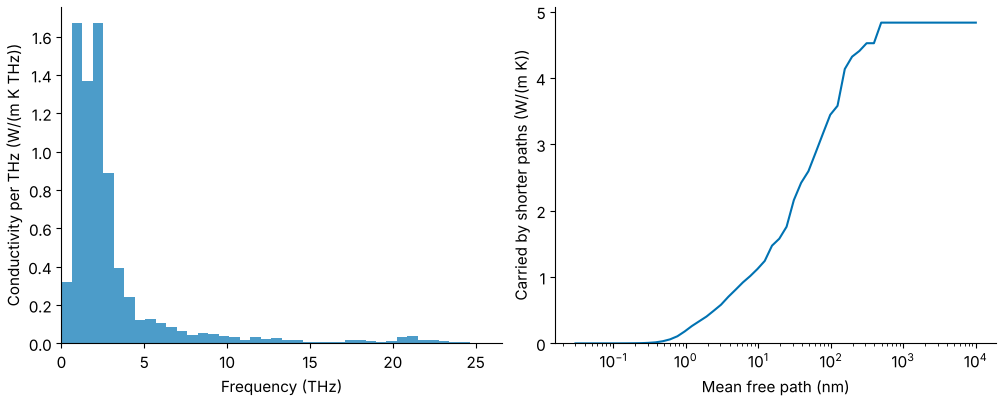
Which phonons of S1 carry the particle part of the conductivity at 300 K, by frequency (left) and accumulated over mean free path (right). Half of it comes from under 2.0 THz, and half from paths shorter than 38 nm.

Walls a distance L apart add a rate of about v/L to each mode. This is the mean conductivity with them, taking the terms between branches as unchanged, beside that of an isotopically pure crystal.

| T (K) | Large crystal | L = 10 nm | L = 30 nm | L = 100 nm | L = 1,000 nm | No isotopes |
| --- | --- | --- | --- | --- | --- | --- |
| 100 | 23.1 | 1.97 | 3.97 | 7.57 | 16.7 | 23.3 |
| 300 | 5.46 | 2.11 | 2.91 | 3.86 | 5.11 | 5.47 |
| 600 | 3.17 | 1.88 | 2.28 | 2.69 | 3.09 | 3.17 |

### Convergence

At 300 K, as means over directions in W/(m K):

| Run | Wave vectors | Range of the constants (Å) | As particles | Between branches | Total |
| --- | --- | --- | --- | --- | --- |
| Main | 147 | 4.79 | 4.833 | 0.628 | 5.461 |
| Coarser mesh | 30 | 4.79 | 3.559 | 0.731 | 4.290 |
| Coarser mesh and shorter range | 30 | 3.92 | 3.948 | 0.726 | 4.675 |

The bar below also uses the test against r²SCAN+rVV10 that was made for the thermal expansion, in which the potential's harmonic forces were 0.98 times DFT's, and its anharmonic ones 0.99 times.

The runs' differences give an error bar on the mean at 300 K. Where the finer mesh gives more, what a mesh misses is taken to go as its spacing. The particle part goes as the harmonic constants to the power 3.5, over the square of the cubic ones, and the coherence roughly as the root of the harmonic ones. Scaling each set to match DFT's forces gives the last two rows.

| Source | Arithmetic | Change (W/(m K)) |
| --- | --- | --- |
| Mesh, carried on to an endless one | (5.461 − 4.290)/(∛(147/30) − 1) | 1.676 |
| Range of the constants | 4.675 − 4.290 | 0.385 |
| The potential against DFT, in the particle part | 4.833 × (0.99²/0.98^3.5 − 1) | 0.251 |
| The potential against DFT, in the coherence | 0.628 × (1/√0.98 − 1) | 0.006 |

The root of the sum of their squares is 1.738 W/(m K).

A finite mesh misses the longest sound waves, and relaxation times treat collisions that keep the crystal momentum as if they resisted the flow. Both tend to make the value too low, and leaving out four-phonon scattering and defects makes it too high.

## The polymorph's values

At 300 K the mean is 5.5 ± 1.7 W/(m K). That bar is the mean's alone, and covers the mesh and the range of the third-order constants, and the potential's difference from DFT. It doesn't cover the harmonic supercell's size, four-phonon scattering, the shift of frequencies with temperature or defects, which may matter more.

At 300 K S1 conducts 5.42, 4.61 and 6.34 W/(m K) along its conventional axes a, b and c. Half of its particle part comes from mean free paths under 38 nm, and grains of 30 nm would bring the mean down to 2.91 W/(m K).

Along the cell's longest repeat S1 conducts 5.43 W/(m K) at 300 K on the main mesh, and 2.21 on the coarser one. The main mesh is fine along that line and coarse across it, which can overstate the sound waves that run that way. So that value and the anisotropy aren't converged. In S1 a coarser mesh changes the value at 300 K by −21%, so it isn't converged to better than that. The potential has no spins, so magnetic order, its heat capacity and its coupling to the lattice are left out. No separate long-range electric term is added to the phonons, so the splitting of longitudinal from transverse optical modes is missing at Γ and rough near it. The values are for a perfect crystal, and assume that the phase survives at each temperature.

## Warnings and later runs

These are from the report's output for this calculation, and apply here too.

The mesh misses the longest sound waves, which its part of the bar doesn't cover.
